# The orderings of MnSnN6O18 on framework F3

The nominal charges in MnSnN6O18 are Mn +4, Sn +2, N +5 and O -2. This lists ways in which its elements can be arranged on one framework, each relaxed, atoms and cell together. These energies come from a learned interatomic potential, not from DFT, and are for static structures at zero pressure.

Framework F3 was taken from state S11. In its cell of 52 atoms, Mn and Sn share sites, which gives 6 arrangements. With the shared sites taken as alike it has space group P1, and 1 symmetry operations map the cell on itself. Symmetry leaves 6 distinct ones, and all were relaxed.

The mean cell, in Å and degrees: a 7.711, b 8.486, c 10.471, α 88.0, β 76.3, γ 84.6
Its other atoms, in fractional coordinates:
N 0.987 0.010 0.225
N 0.952 0.699 0.454
N 0.422 0.945 0.383
N 0.062 0.296 0.543
N 0.035 0.984 0.766
N 0.591 0.062 0.616
N 0.484 0.534 0.743
N 0.475 0.207 0.966
N 0.945 0.475 0.861
N 0.531 0.813 0.025
N 0.512 0.484 0.247
N 0.996 0.469 0.176
O 0.285 0.037 0.381
O 0.426 0.849 0.468
O 0.932 0.018 0.342
O 0.931 0.299 0.632
O 0.050 0.313 0.424
O 0.726 0.965 0.621
O 0.923 0.892 0.832
O 0.082 0.084 0.836
O 0.924 0.922 0.154
O 0.219 0.278 0.562
O 0.111 0.088 0.160
O 0.086 0.690 0.367
O 0.452 0.054 0.709
O 0.958 0.686 0.574
O 0.796 0.716 0.430
O 0.557 0.959 0.287
O 0.596 0.154 0.527
O 0.090 0.976 0.649
O 0.806 0.558 0.855
O 0.943 0.368 0.937
O 0.430 0.540 0.860
O 0.395 0.811 0.108
O 0.529 0.845 0.905
O 0.164 0.434 0.157
O 0.428 0.376 0.317
O 0.559 0.587 0.315
O 0.448 0.426 0.674
O 0.686 0.788 0.048
O 0.581 0.635 0.675
O 0.608 0.213 0.880
O 0.887 0.382 0.232
O 0.483 0.169 0.084
O 0.317 0.234 0.947
O 0.085 0.503 0.783
O 0.952 0.605 0.131
O 0.545 0.488 0.129
The shared sites:
1 0.263 0.228 0.249
2 0.261 0.259 0.757
3 0.754 0.769 0.747
4 0.740 0.757 0.238

Each line gives the elements on the shared sites in that order, the space group before relaxing if it isn't P1, the number of arrangements that symmetry makes the same as this one, the relaxed volume in Å³/atom, and the energy in meV per atom above the lowest state of MnSnN6O18 that the search found. 

Mn Sn Sn Mn, ×1, 12.45, +35.9
Mn Mn Sn Sn, ×1, 12.70, +15.5
Mn Sn Mn Sn, ×1, 12.73, +5.2
Sn Mn Sn Mn, ×1, 12.76, +9.8
Sn Sn Mn Mn, ×1, 12.82, +17.4
Sn Mn Mn Sn, ×1, 12.65, +35.7

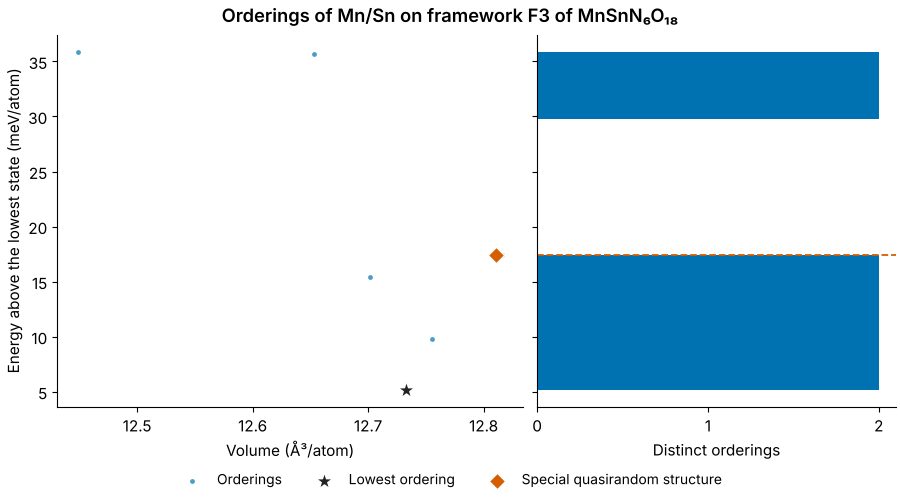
The 6 distinct orderings of Mn/Sn in the 52-atom cell of framework F3 lie from +5.2 to +35.9 meV/atom once relaxed. The special quasirandom structure lies at +17.4. The mean over all arrangements is +19.9.
